# Powder patterns and thermal motion: Ti2Si3Se9O, polymorph F1

DFT here is VASP in r²SCAN+rVV10.

The nominal charges in Ti2Si3Se9O are Ti +4, Si +4, Se -2 and O -2.

The phonons here are calculated in the learned interatomic potential that was used for the structure search.

A powder pattern is how a laboratory would recognise the phase. The lines' places follow from the cell by Bragg's law, λ = 2d sin θ, and their strengths from the structure factor F = Σ f·exp(−2π² g·U·g)·exp(2πi g·r), summed over the atoms. Here g is the reciprocal vector of length 1/d, r an atom's place, U its tensor of mean square displacements, and f its scattering strength. For X-rays f starts at the atomic number and falls with sin θ/λ, and for neutrons it's a fixed length, which doesn't grow with the atomic number. Both come from standard tables for neutral, natural atoms. The wavelength is set to λ = 1.5406 Å (copper Kα₁) throughout.

Polymorph F1's values are those of ordering F1-1 (Cm, 30 atoms) alone. It stands for 100% of the weight at 300 K, which is its own and that of any other orderings that weren't calculated and are assigned to it. It is periodic, so disorder among the sites isn't included.

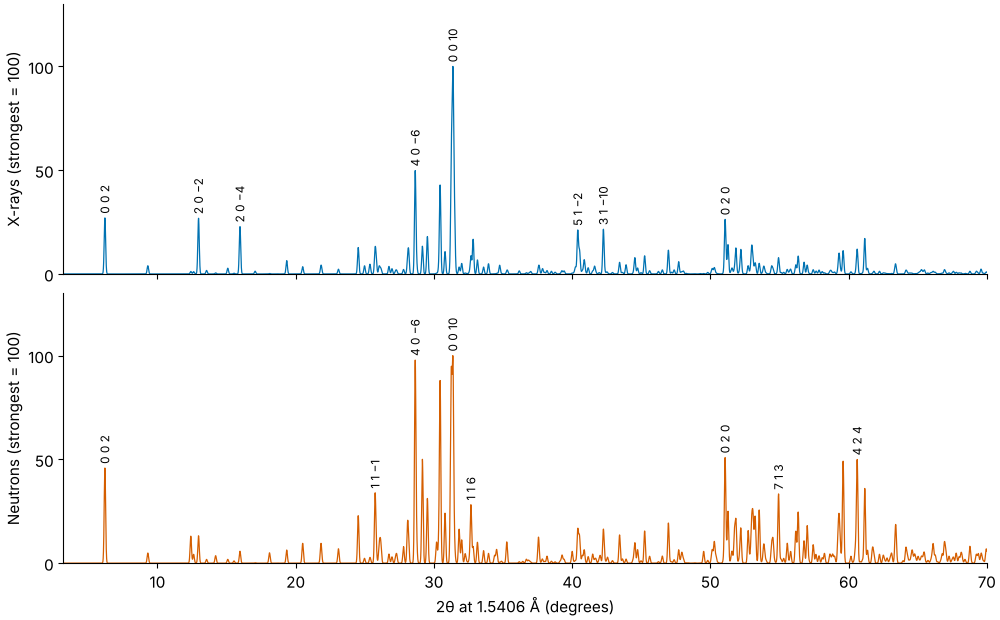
The calculated powder pattern of F1, for X-rays (top) and neutrons (bottom). Lines are given a full width of 0.12°, and some strong peaks are labelled, in the conventional cell of F1, by the reflection that adds the most at their top.

## Polymorph F1

DFT's static cell, in Cm, has a = 14.208, b = 3.565 and c = 28.850 Å, with α = 90.0°, β = 100.8° and γ = 90.0°. The thermal strain comes from the learned potential's phonons in twelve strained cells. To first order it is the elastic compliance times Σ E·γ/V, where E is a mode's energy with its zero-point part, γ its Grüneisen tensor and V the volume. At 300 K that gives 0.46%, 0.25% and 0.54% along a, b and c. The cell then has a = 14.274, b = 3.574 and c = 29.005 Å, with α = 90.0°, β = 100.9° and γ = 90.0°, which is 1.2% larger in volume. The fractional coordinates are left as DFT's.

### Thermal motion

An atom of mass m has U = Σ E·e·e*/(m·ω²), averaged over the mesh's wave vectors and summed over the branches, where E is a mode's energy with its zero-point part and e the atom's part of its eigenvector. These come from the learned potential's harmonic phonons, on a mesh of 22×10×2. A finite mesh misses a little of the longest waves' motion. At 300 K the distinct sites have the following, in Å², with B = 8π²U for the mean.

| Element and Wyckoff letter | x | y | z | Least U | Middle | Greatest | Mean U | B |
| --- | --- | --- | --- | --- | --- | --- | --- | --- |
| O a | 0.7858 | 0.0000 | 0.6199 | 0.0084 | 0.0182 | 0.0212 | 0.0159 | 1.26 |
| O a | 0.7639 | 0.0000 | 0.7074 | 0.0108 | 0.0153 | 0.0205 | 0.0155 | 1.23 |
| Si a | 0.5429 | 0.0000 | 0.4762 | 0.0087 | 0.0093 | 0.0153 | 0.0111 | 0.88 |
| Si a | 0.6748 | 0.0000 | 0.5926 | 0.0081 | 0.0095 | 0.0147 | 0.0108 | 0.85 |
| Si a | 0.3447 | 0.5000 | 0.6746 | 0.0079 | 0.0084 | 0.0129 | 0.0097 | 0.77 |
| Si a | 0.7468 | 0.0000 | 0.7625 | 0.0082 | 0.0100 | 0.0122 | 0.0101 | 0.80 |
| Si a | 0.1825 | 0.0000 | 0.0707 | 0.0084 | 0.0094 | 0.0140 | 0.0106 | 0.84 |
| Si a | 0.3799 | 0.0000 | 0.1765 | 0.0088 | 0.0098 | 0.0131 | 0.0106 | 0.83 |
| Ti a | 0.8824 | 0.0000 | 0.8924 | 0.0091 | 0.0093 | 0.0147 | 0.0110 | 0.87 |
| Ti a | 0.5357 | 0.0000 | 0.9780 | 0.0085 | 0.0089 | 0.0165 | 0.0113 | 0.89 |
| Ti a | 0.2596 | 0.0000 | 0.2953 | 0.0096 | 0.0097 | 0.0144 | 0.0112 | 0.89 |
| Ti a | 0.4066 | 0.5000 | 0.3837 | 0.0083 | 0.0093 | 0.0164 | 0.0113 | 0.89 |
| Se a | 0.4457 | 0.5000 | 0.4893 | 0.0093 | 0.0132 | 0.0151 | 0.0125 | 0.99 |
| Se a | 0.6951 | 0.0000 | 0.5157 | 0.0101 | 0.0126 | 0.0137 | 0.0122 | 0.96 |
| Se a | 0.5899 | 0.5000 | 0.6133 | 0.0085 | 0.0135 | 0.0236 | 0.0152 | 1.20 |
| Se a | 0.4467 | 0.0000 | 0.6875 | 0.0076 | 0.0115 | 0.0244 | 0.0145 | 1.15 |
| Se a | 0.6484 | 0.5000 | 0.7708 | 0.0084 | 0.0115 | 0.0204 | 0.0134 | 1.06 |
| Se a | 0.8949 | 0.0000 | 0.8066 | 0.0098 | 0.0137 | 0.0178 | 0.0137 | 1.08 |
| Se a | 0.7665 | 0.5000 | 0.8905 | 0.0108 | 0.0124 | 0.0173 | 0.0135 | 1.07 |
| Se a | 0.5281 | 0.0000 | 0.8962 | 0.0101 | 0.0107 | 0.0137 | 0.0115 | 0.91 |
| Se a | 0.9193 | 0.0000 | 0.9871 | 0.0095 | 0.0113 | 0.0129 | 0.0112 | 0.88 |
| Se a | 0.6754 | 0.5000 | 0.9917 | 0.0100 | 0.0101 | 0.0129 | 0.0110 | 0.87 |
| Se a | 0.0927 | 0.5000 | 0.0901 | 0.0087 | 0.0117 | 0.0240 | 0.0148 | 1.17 |
| Se a | 0.3414 | 0.0000 | 0.0955 | 0.0095 | 0.0130 | 0.0171 | 0.0132 | 1.04 |
| Se a | 0.2466 | 0.0000 | 0.2071 | 0.0117 | 0.0128 | 0.0197 | 0.0148 | 1.17 |
| Se a | 0.4838 | 0.5000 | 0.1953 | 0.0092 | 0.0093 | 0.0195 | 0.0126 | 1.00 |
| Se a | 0.6426 | 0.0000 | 0.2939 | 0.0100 | 0.0116 | 0.0173 | 0.0130 | 1.02 |
| Se a | 0.4022 | 0.5000 | 0.3020 | 0.0101 | 0.0108 | 0.0131 | 0.0113 | 0.89 |
| Se a | 0.2885 | 0.0000 | 0.3904 | 0.0098 | 0.0115 | 0.0132 | 0.0115 | 0.91 |
| Se a | 0.5490 | 0.0000 | 0.3988 | 0.0103 | 0.0105 | 0.0133 | 0.0114 | 0.90 |

| T (K) | Mean U of O | Mean U of Si | Mean U of Ti | Mean U of Se |
| --- | --- | --- | --- | --- |
| 0 | 0.0040 | 0.0023 | 0.0021 | 0.0020 |
| 100 | 0.0067 | 0.0043 | 0.0044 | 0.0047 |
| 200 | 0.0110 | 0.0073 | 0.0077 | 0.0087 |
| 300 | 0.0157 | 0.0105 | 0.0112 | 0.0129 |
| 400 | 0.0206 | 0.0137 | 0.0148 | 0.0170 |
| 600 | 0.0303 | 0.0203 | 0.0220 | 0.0255 |
| 900 | 0.0452 | 0.0303 | 0.0329 | 0.0381 |

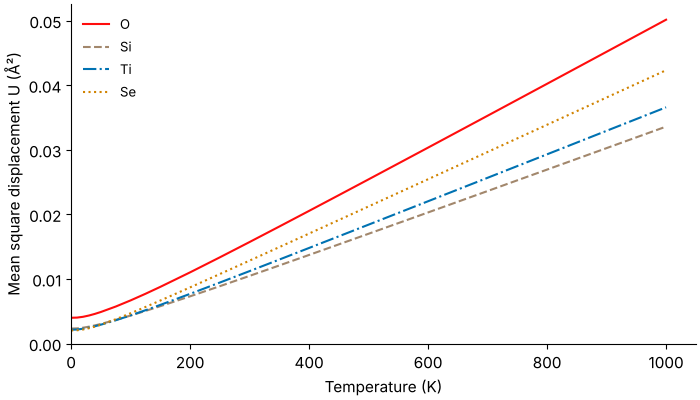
The harmonic mean square displacement along one direction in F1, averaged over directions and over each element's atoms. What remains at 0 K is zero-point motion.

### The strongest X-ray line, worked through

For 0 0 10, d = 2.8486 Å, so 2θ = 31.38° and sin θ/λ = 0.1755 per Å. Each element's sum is over its atoms in the calculated cell of 30, and holds their phases and thermal factors.

| Element | f (electrons) | Sum, real part | Imaginary part |
| --- | --- | --- | --- |
| O | 6.04 | 1.179 | 1.361 |
| Si | 10.17 | 0.069 | −4.985 |
| Ti | 16.81 | 2.485 | −2.520 |
| Se | 28.01 | 13.624 | −3.782 |

Adding f times each sum gives |F| = 471.5 electrons. The line's strength is |F|² times the number of equivalent reflections, 2, times the Lorentz and polarisation factor (1 + cos²2θ)/(sin²θ·cos θ) = 24.6. Neutrons have the same form without the factor 1 + cos²2θ.

### Lines

From 2θ = 3.1° to 70°, 287 distinct reflections reach 1% of the strongest for X-rays or for neutrons. These are the 150 strongest. Reflections that overlap are listed apart.

| h k l | d (Å) | 2θ (°) | Equivalents | X-ray F (electrons) | X-ray strength (strongest = 100) | Neutron F (fm) | Neutron strength (strongest = 100) |
| --- | --- | --- | --- | --- | --- | --- | --- |
| 0 0 2 | 14.2429 | 6.20 | 2 | 57.9 | 41.8 | 19.5 | 50.3 |
| 0 0 3 | 9.4953 | 9.31 | 2 | 33.3 | 6.1 | 9.6 | 5.4 |
| 2 0 −1 | 7.1244 | 12.41 | 2 | 17.1 | 0.9 | 19.8 | 13.0 |
| 2 0 0 | 7.0091 | 12.62 | 2 | 24.1 | 1.7 | 12.0 | 4.7 |
| 2 0 −2 | 6.8180 | 12.97 | 2 | 121.4 | 41.5 | 21.8 | 14.5 |
| 2 0 −3 | 6.2272 | 14.21 | 2 | 18.5 | 0.8 | 12.5 | 3.9 |
| 2 0 2 | 5.8664 | 15.09 | 2 | 45.4 | 4.3 | 9.4 | 2.0 |
| 2 0 −4 | 5.5446 | 15.97 | 2 | 138.5 | 35.4 | 17.7 | 6.3 |
| 2 0 −5 | 4.8950 | 18.11 | 2 | 15.7 | 0.4 | 18.6 | 5.5 |
| 2 0 4 | 4.5826 | 19.35 | 2 | 89.5 | 10.0 | 22.4 | 6.9 |
| 2 0 −6 | 4.3273 | 20.51 | 2 | 70.1 | 5.4 | 29.1 | 10.5 |
| 0 0 7 | 4.0694 | 21.82 | 2 | 58.5 | 3.3 | 25.9 | 7.4 |
| 2 0 5 | 4.0624 | 21.86 | 2 | 62.5 | 3.8 | 18.6 | 3.8 |
| 2 0 −7 | 3.8479 | 23.10 | 2 | 64.1 | 3.5 | 27.8 | 7.6 |
| 2 0 6 | 3.6265 | 24.53 | 2 | 161.1 | 19.7 | 53.6 | 25.1 |
| 0 0 8 | 3.5607 | 24.99 | 2 | 76.1 | 4.2 | 7.8 | 0.5 |
| 4 0 −3 | 3.5094 | 25.36 | 2 | 78.1 | 4.3 | 13.6 | 1.5 |
| 4 0 0 | 3.5045 | 25.39 | 2 | 69.4 | 3.4 | 14.5 | 1.7 |
| 1 1 −1 | 3.4574 | 25.75 | 4 | 108.8 | 16.2 | 46.7 | 34.8 |
| 2 0 −8 | 3.4475 | 25.82 | 2 | 117.5 | 9.4 | 28.3 | 6.3 |
| 1 1 1 | 3.4191 | 26.04 | 4 | 63.2 | 5.4 | 22.7 | 8.0 |
| 4 0 −4 | 3.4090 | 26.12 | 2 | 50.9 | 1.7 | 32.4 | 8.1 |
| 4 0 1 | 3.4016 | 26.18 | 2 | 61.1 | 2.5 | 23.1 | 4.1 |
| 1 1 2 | 3.3300 | 26.75 | 4 | 66.6 | 5.6 | 18.0 | 4.8 |
| 1 1 −3 | 3.3036 | 26.97 | 4 | 56.1 | 3.9 | 15.1 | 3.3 |
| 1 1 3 | 3.2061 | 27.80 | 4 | 53.5 | 3.3 | 25.2 | 8.7 |
| 1 1 −4 | 3.1732 | 28.10 | 4 | 87.2 | 8.7 | 38.0 | 19.5 |
| 0 0 9 | 3.1651 | 28.17 | 2 | 166.5 | 15.7 | 34.0 | 7.7 |
| 4 0 −6 | 3.1136 | 28.65 | 2 | 350.6 | 67.2 | 124.0 | 100.0 |
| 2 0 −9 | 3.1128 | 28.65 | 2 | 126.1 | 8.7 | 28.7 | 5.4 |
| 4 0 3 | 3.1034 | 28.74 | 2 | 114.3 | 7.1 | 41.8 | 11.3 |
| 1 1 4 | 3.0591 | 29.17 | 4 | 140.2 | 20.7 | 66.1 | 54.9 |
| 1 1 −5 | 3.0225 | 29.53 | 4 | 165.0 | 27.9 | 52.8 | 34.2 |
| 2 0 8 | 2.9576 | 30.19 | 2 | 34.9 | 0.6 | 43.3 | 11.0 |
| 4 0 −7 | 2.9437 | 30.34 | 2 | 75.3 | 2.7 | 37.3 | 8.1 |
| 4 0 4 | 2.9332 | 30.45 | 2 | 371.2 | 66.1 | 128.6 | 95.8 |
| 1 1 5 | 2.9002 | 30.81 | 4 | 133.5 | 16.7 | 48.3 | 26.4 |
| 1 1 −6 | 2.8621 | 31.23 | 4 | 143.7 | 18.8 | 69.1 | 52.8 |
| 3 1 −1 | 2.8574 | 31.28 | 4 | 290.9 | 76.6 | 73.7 | 59.8 |
| 0 0 10 | 2.8486 | 31.38 | 2 | 471.5 | 100.0 | 112.5 | 69.3 |
| 3 1 −2 | 2.8473 | 31.39 | 4 | 211.2 | 40.1 | 52.6 | 30.3 |
| 3 1 0 | 2.8389 | 31.49 | 4 | 223.6 | 44.6 | 28.6 | 8.9 |
| 3 1 −3 | 2.8096 | 31.82 | 4 | 76.8 | 5.1 | 41.0 | 18.0 |
| 3 1 1 | 2.7936 | 32.01 | 4 | 95.5 | 7.9 | 34.1 | 12.3 |
| 4 0 −8 | 2.7723 | 32.26 | 2 | 40.1 | 0.7 | 31.0 | 5.0 |
| 1 1 6 | 2.7380 | 32.68 | 4 | 127.4 | 13.4 | 55.0 | 30.7 |
| 3 1 2 | 2.7250 | 32.84 | 4 | 177.7 | 25.8 | 29.3 | 8.6 |
| 1 1 −7 | 2.7002 | 33.15 | 4 | 105.2 | 8.8 | 32.2 | 10.2 |
| 3 1 −5 | 2.6656 | 33.59 | 4 | 81.3 | 5.1 | 26.2 | 6.6 |
| 3 1 3 | 2.6384 | 33.95 | 4 | 100.2 | 7.6 | 23.4 | 5.2 |
| 4 0 −9 | 2.6056 | 34.39 | 2 | 18.5 | 0.1 | 29.5 | 4.0 |
| 4 0 6 | 2.5957 | 34.53 | 2 | 20.4 | 0.2 | 33.5 | 5.1 |
| 1 1 7 | 2.5789 | 34.76 | 4 | 94.9 | 6.5 | 7.1 | 0.5 |
| 1 1 −8 | 2.5425 | 35.27 | 4 | 43.2 | 1.3 | 35.7 | 11.2 |
| 1 1 −9 | 2.3925 | 37.56 | 4 | 69.7 | 3.0 | 40.1 | 12.6 |
| 2 0 −12 | 2.3892 | 37.62 | 2 | 122.6 | 4.6 | 22.1 | 1.9 |
| 1 1 −10 | 2.2520 | 40.00 | 4 | 35.6 | 0.7 | 29.8 | 6.2 |
| 6 0 2 | 2.2392 | 40.24 | 2 | 138.3 | 5.0 | 19.3 | 1.3 |
| 5 1 −2 | 2.2305 | 40.41 | 4 | 246.9 | 31.5 | 49.9 | 17.2 |
| 5 1 −1 | 2.2249 | 40.51 | 4 | 133.5 | 9.2 | 36.7 | 9.3 |
| 5 1 −3 | 2.2225 | 40.56 | 4 | 137.6 | 9.7 | 30.3 | 6.3 |
| 5 1 0 | 2.2060 | 40.88 | 4 | 143.1 | 10.3 | 32.1 | 6.9 |
| 0 0 13 | 2.1912 | 41.16 | 2 | 136.4 | 4.6 | 32.2 | 3.4 |
| 5 1 1 | 2.1747 | 41.49 | 4 | 64.1 | 2.0 | 23.8 | 3.7 |
| 5 1 −5 | 2.1681 | 41.62 | 4 | 106.7 | 5.5 | 14.7 | 1.4 |
| 6 0 −8 | 2.1477 | 42.04 | 2 | 16.2 | 0.1 | 33.1 | 3.5 |
| 3 1 −10 | 2.1368 | 42.26 | 4 | 266.1 | 33.1 | 52.5 | 17.5 |
| 5 1 3 | 2.0818 | 43.43 | 4 | 140.3 | 8.7 | 49.6 | 14.9 |
| 2 0 −14 | 2.0607 | 43.90 | 2 | 178.8 | 6.9 | 26.9 | 2.2 |
| 3 1 −11 | 2.0325 | 44.54 | 4 | 160.6 | 10.7 | 39.3 | 9.0 |
| 5 1 4 | 2.0241 | 44.74 | 4 | 103.6 | 4.4 | 35.2 | 7.1 |
| 3 1 9 | 2.0026 | 45.25 | 4 | 180.6 | 13.1 | 52.6 | 15.6 |
| 2 0 13 | 1.9875 | 45.61 | 2 | 111.0 | 2.4 | 36.2 | 3.6 |
| 5 1 −9 | 1.9504 | 46.53 | 4 | 89.7 | 3.0 | 26.3 | 3.7 |
| 3 1 −12 | 1.9332 | 46.96 | 4 | 219.3 | 17.7 | 63.3 | 21.2 |
| 3 1 10 | 1.9048 | 47.71 | 4 | 160.3 | 9.1 | 37.0 | 7.1 |
| 5 1 6 | 1.8961 | 47.94 | 4 | 60.0 | 1.3 | 31.9 | 5.2 |
| 3 1 −13 | 1.8394 | 49.52 | 4 | 31.0 | 0.3 | 35.9 | 6.2 |
| 4 0 −15 | 1.8193 | 50.10 | 2 | 106.5 | 1.8 | 37.6 | 3.3 |
| 5 1 −11 | 1.8174 | 50.15 | 4 | 94.2 | 2.8 | 31.7 | 4.8 |
| 3 1 11 | 1.8127 | 50.29 | 4 | 112.0 | 4.0 | 40.5 | 7.7 |
| 2 0 −16 | 1.8087 | 50.41 | 2 | 68.6 | 0.7 | 38.5 | 3.5 |
| 0 2 0 | 1.7871 | 51.07 | 2 | 510.4 | 39.7 | 154.8 | 55.1 |
| 8 0 −3 | 1.7842 | 51.16 | 2 | 166.7 | 4.2 | 38.4 | 3.4 |
| 8 0 −2 | 1.7803 | 51.28 | 2 | 376.7 | 21.4 | 107.7 | 26.5 |
| 7 1 −3 | 1.7708 | 51.57 | 4 | 92.1 | 2.5 | 30.3 | 4.2 |
| 7 1 −4 | 1.7652 | 51.75 | 4 | 107.2 | 3.4 | 59.7 | 16.0 |
| 5 1 8 | 1.7620 | 51.85 | 4 | 221.1 | 14.4 | 53.3 | 12.7 |
| 7 1 −1 | 1.7616 | 51.86 | 4 | 126.2 | 4.7 | 44.3 | 8.8 |
| 3 1 −14 | 1.7514 | 52.19 | 4 | 96.2 | 2.7 | 40.5 | 7.3 |
| 5 1 −12 | 1.7504 | 52.22 | 4 | 225.0 | 14.7 | 47.0 | 9.8 |
| 7 1 −6 | 1.7345 | 52.73 | 4 | 145.9 | 6.0 | 59.8 | 15.6 |
| 7 1 1 | 1.7265 | 52.99 | 4 | 45.2 | 0.6 | 26.5 | 3.0 |
| 3 1 12 | 1.7265 | 53.00 | 4 | 256.3 | 18.4 | 62.5 | 16.9 |
| 4 0 −16 | 1.7238 | 53.09 | 2 | 239.5 | 8.0 | 101.3 | 22.1 |
| 1 1 14 | 1.7198 | 53.22 | 4 | 134.8 | 5.0 | 63.9 | 17.6 |
| 4 0 13 | 1.7182 | 53.27 | 2 | 178.1 | 4.4 | 67.2 | 9.7 |
| 7 1 −7 | 1.7105 | 53.53 | 4 | 167.6 | 7.7 | 80.9 | 27.8 |
| 7 1 2 | 1.7006 | 53.87 | 4 | 65.6 | 1.2 | 31.7 | 4.2 |
| 1 1 −15 | 1.6988 | 53.93 | 4 | 84.2 | 1.9 | 28.6 | 3.4 |
| 5 1 −13 | 1.6844 | 54.43 | 4 | 144.4 | 5.5 | 47.6 | 9.4 |
| 7 1 −8 | 1.6815 | 54.53 | 4 | 117.2 | 3.6 | 53.6 | 11.9 |
| 7 1 3 | 1.6701 | 54.93 | 4 | 212.2 | 11.6 | 91.6 | 34.2 |
| 2 0 16 | 1.6529 | 55.55 | 2 | 151.0 | 2.9 | 63.4 | 8.1 |
| 2 2 −6 | 1.6518 | 55.59 | 4 | 51.5 | 0.7 | 27.8 | 3.1 |
| 3 1 13 | 1.6459 | 55.81 | 4 | 115.1 | 3.3 | 39.1 | 6.1 |
| 4 0 −17 | 1.6364 | 56.16 | 2 | 96.5 | 1.1 | 46.0 | 4.2 |
| 7 1 4 | 1.6357 | 56.19 | 4 | 123.8 | 3.8 | 46.3 | 8.5 |
| 6 0 −15 | 1.6317 | 56.34 | 2 | 112.9 | 1.6 | 47.3 | 4.4 |
| 4 0 14 | 1.6313 | 56.35 | 2 | 217.9 | 5.8 | 88.1 | 15.2 |
| 5 1 10 | 1.6311 | 56.36 | 4 | 153.3 | 5.7 | 42.6 | 7.1 |
| 5 1 −14 | 1.6200 | 56.78 | 4 | 186.9 | 8.4 | 49.7 | 9.6 |
| 1 1 −16 | 1.6142 | 57.00 | 4 | 165.7 | 6.5 | 71.0 | 19.4 |
| 2 2 6 | 1.6030 | 57.44 | 4 | 116.3 | 3.2 | 50.6 | 9.7 |
| 7 1 5 | 1.5983 | 57.62 | 4 | 46.6 | 0.5 | 28.9 | 3.2 |
| 4 2 −4 | 1.5828 | 58.24 | 4 | 39.7 | 0.4 | 30.7 | 3.5 |
| 7 1 −11 | 1.5730 | 58.64 | 4 | 85.9 | 1.6 | 34.1 | 4.3 |
| 7 1 6 | 1.5587 | 59.23 | 4 | 97.1 | 2.1 | 56.5 | 11.6 |
| 8 0 −12 | 1.5568 | 59.31 | 2 | 306.0 | 10.2 | 90.5 | 14.8 |
| 4 0 −18 | 1.5564 | 59.33 | 2 | 51.2 | 0.3 | 44.7 | 3.6 |
| 0 2 9 | 1.5562 | 59.34 | 4 | 121.5 | 3.2 | 31.7 | 3.6 |
| 1 1 16 | 1.5543 | 59.42 | 4 | 100.6 | 2.2 | 37.3 | 5.0 |
| 4 2 −6 | 1.5499 | 59.60 | 4 | 260.2 | 14.5 | 115.3 | 47.9 |
| 4 2 3 | 1.5487 | 59.66 | 4 | 87.0 | 1.6 | 39.5 | 5.6 |
| 1 1 −17 | 1.5367 | 60.17 | 4 | 87.4 | 1.6 | 32.1 | 3.7 |
| 2 2 8 | 1.5296 | 60.48 | 4 | 26.8 | 0.1 | 39.7 | 5.5 |
| 4 2 −7 | 1.5276 | 60.56 | 4 | 56.4 | 0.7 | 34.7 | 4.2 |
| 6 0 12 | 1.5275 | 60.57 | 2 | 172.5 | 3.1 | 49.8 | 4.4 |
| 4 2 4 | 1.5262 | 60.63 | 4 | 275.3 | 15.7 | 119.4 | 50.0 |
| 0 2 10 | 1.5138 | 61.17 | 4 | 348.0 | 24.5 | 104.8 | 38.0 |
| 8 0 7 | 1.5095 | 61.37 | 2 | 200.3 | 4.0 | 61.6 | 6.5 |
| 3 1 15 | 1.5011 | 61.75 | 4 | 30.2 | 0.2 | 39.2 | 5.3 |
| 0 0 19 | 1.4993 | 61.83 | 2 | 134.3 | 1.8 | 44.8 | 3.4 |
| 7 1 −13 | 1.4906 | 62.23 | 4 | 90.2 | 1.6 | 35.5 | 4.3 |
| 2 0 18 | 1.4848 | 62.50 | 2 | 87.6 | 0.7 | 47.5 | 3.8 |
| 4 2 6 | 1.4720 | 63.11 | 4 | 17.6 | 0.1 | 31.4 | 3.3 |
| 8 0 8 | 1.4666 | 63.37 | 2 | 217.1 | 4.4 | 67.6 | 7.5 |
| 1 1 −18 | 1.4654 | 63.43 | 4 | 150.9 | 4.3 | 67.4 | 14.9 |
| 5 1 13 | 1.4508 | 64.14 | 4 | 96.5 | 1.7 | 44.6 | 6.4 |
| 5 1 −17 | 1.4411 | 64.62 | 4 | 32.4 | 0.2 | 36.9 | 4.3 |
| 7 1 9 | 1.4332 | 65.02 | 4 | 56.1 | 0.6 | 33.0 | 3.5 |
| 9 1 −8 | 1.4122 | 66.11 | 4 | 94.7 | 1.5 | 52.5 | 8.5 |
| 1 1 −19 | 1.3998 | 66.77 | 4 | 57.2 | 0.5 | 39.5 | 4.8 |
| 9 1 2 | 1.3970 | 66.92 | 4 | 79.1 | 1.0 | 51.2 | 8.0 |
| 9 1 −9 | 1.3949 | 67.04 | 4 | 61.8 | 0.6 | 41.6 | 5.3 |
| 10 0 −9 | 1.3817 | 67.77 | 2 | 68.5 | 0.4 | 47.4 | 3.4 |
| 9 1 −10 | 1.3751 | 68.13 | 4 | 67.4 | 0.7 | 39.2 | 4.6 |
| 7 1 −16 | 1.3640 | 68.77 | 4 | 84.5 | 1.1 | 46.1 | 6.2 |
| 9 1 4 | 1.3556 | 69.25 | 4 | 103.5 | 1.7 | 34.3 | 3.4 |
| 10 0 −11 | 1.3432 | 69.99 | 2 | 118.2 | 1.1 | 54.7 | 4.3 |

## Limits

Texture, absorption, anomalous scattering and diffuse scattering are left out. Each ordering is periodic, so lines that come only from its order would be weaker, broader or absent in a disordered sample. No separate long-range electric term is added to the phonons, so the splitting of longitudinal from transverse optical modes is missing at Γ and rough near it.

Further known sources of error: an incomplete relaxation.
